# The search for the structures of Nb5Ag3Cl28

The nominal charges in Nb5Ag3Cl28 are Nb +5, Ag +1 and Cl -1. A search relaxed 33923 starts, in cells of up to 36 atoms, and found 3432 distinct states, numbered from the lowest. These energies come from a learned interatomic potential, not from DFT, and are for static structures at zero pressure. They are in meV per atom above the lowest state. A structure is given by its space group, its conventional cell in Å and degrees, and one atom of each site, with its Wyckoff position and fractional coordinates. Wave vectors and meshes refer to the primitive cell that was calculated, which isn't always the one printed. An atom's neighbours are those within 1.2 times the distance of its nearest, with each distance scaled by the two atoms' covalent radii, and any within the sum of those radii.

## The course of the search

Of the states, 20 lie within 5 meV/atom of the lowest, 136 within 10, 790 within 25, 1536 within 50 and 2354 within 100. After the first search, 3 more lineages each began from starts of their own, and then all were merged. Before the merger the first search ended at 0.0 meV/atom, and the others at 0.0, +1.0 and 0.0. No start reached the lowest state directly: it came from changing or reordering another. Within 50 meV/atom of it, starts reached 1536 states, 1077 of them only once and 96 twice. By the Chao1 estimate about 5973 more in that range were missed.

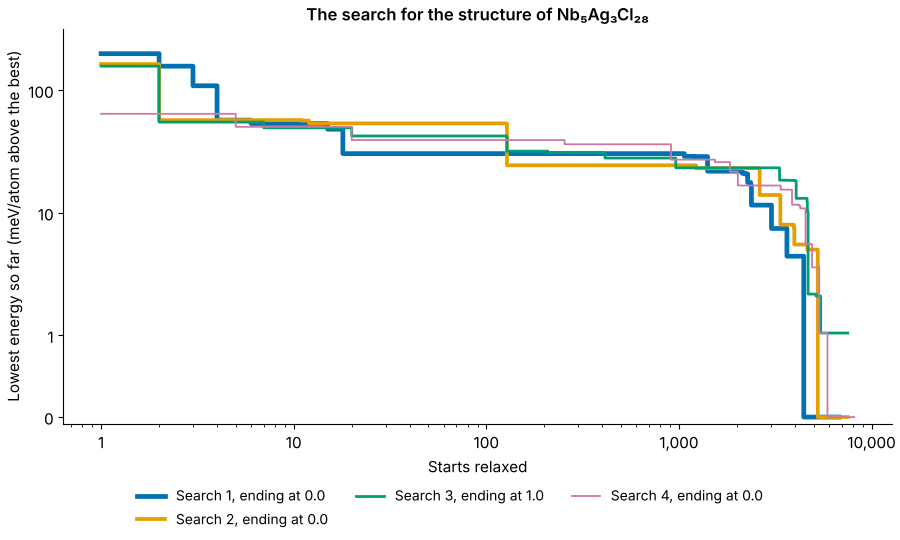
The lowest energy against the number of starts in 4 independent searches, which ended at 0.0, 0.0, 1.0 and 0.0 meV/atom above the lowest state. They were then merged, and 3,960 more starts, not shown, found nothing lower. The energy axis is linear up to 1 meV/atom and logarithmic above.

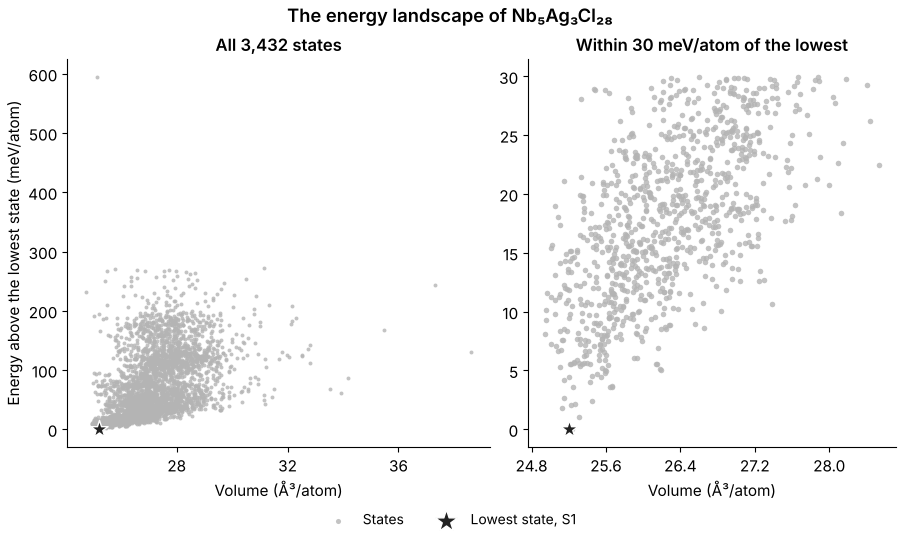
The energy and volume of the 3,432 states that the search relaxed fully, of which 949 lie within 30 meV/atom of the lowest. The lowest, S1, has space group P1 and 25.20 Å³/atom. Only the lower starts were followed to the end, so high states are under-counted.

## The low-lying structures

S1, with 36 atoms in the cell that was calculated:
P1; a 6.262, b 11.175, c 13.449, α 90.1, β 90.3, γ 105.4
Nb 0.455 0.846 0.583
Nb 0.598 0.154 0.422
Nb 0.755 0.444 0.771
Nb 0.292 0.564 0.238
Nb 0.017 0.995 0.017
Ag 0.230 0.388 0.992
Ag 0.810 0.606 0.026
Ag 0.543 0.067 0.834
Cl 0.316 0.178 0.029
Cl 0.266 0.901 0.928
Cl 0.338 0.932 0.424
Cl 0.210 0.938 0.662
Cl 0.735 0.816 0.980
Cl 0.013 0.627 0.806
Cl 0.555 0.469 0.150
Cl 0.458 0.257 0.761
Cl 0.023 0.641 0.305
Cl 0.776 0.089 0.089
Cl 0.117 0.919 0.162
Cl 0.714 0.066 0.585
Cl 0.632 0.508 0.627
Cl 0.407 0.495 0.383
Cl 0.725 0.796 0.490
Cl 0.325 0.201 0.516
Cl 0.215 0.628 0.067
Cl 0.824 0.363 0.935
Cl 0.197 0.666 0.555
Cl 0.447 0.190 0.277
Cl 0.947 0.074 0.854
Cl 0.846 0.062 0.350
Cl 0.849 0.336 0.452
Cl 0.607 0.809 0.729
Cl 0.491 0.529 0.864
Cl 0.037 0.374 0.200
Cl 0.002 0.353 0.701
Cl 0.561 0.749 0.239
Nb has 6 Cl at 2.24–2.58 Å; Ag has 3 to 6 Cl at 2.52–3.04 Å.
Volume 25.20 Å³/atom. Energy 0.0 meV/atom.
By those neighbours, the Nb polyhedra share edges with one another and form isolated groups; the Ag polyhedra share edges with one another and form isolated groups and chains. All the bonds between cations and anions together form isolated groups and sheets.

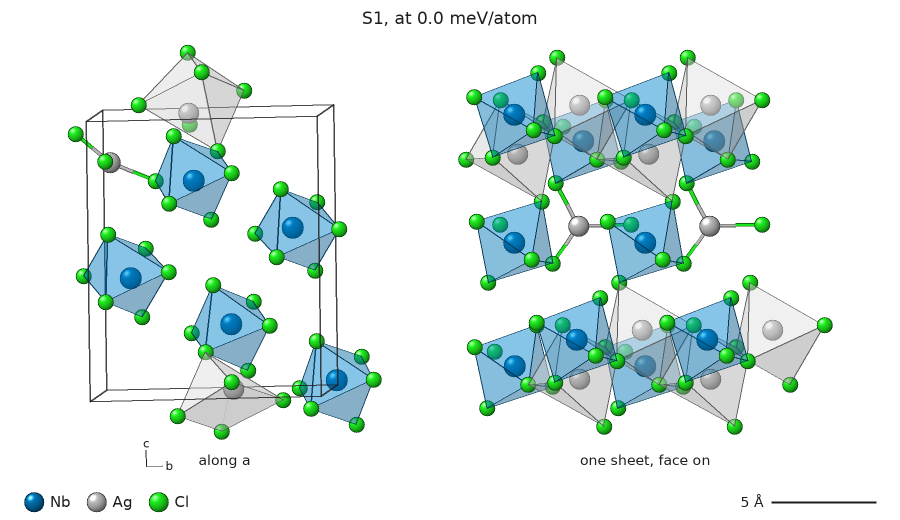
S1, at 0.0 meV/atom, seen along a (left) and as one sheet, face on (right), with its conventional cell outlined. Polyhedra are drawn round Nb and Ag where four to nine neighbours enclose it.

S2, with 36 atoms in the cell that was calculated:
P1; a 6.273, b 11.159, c 13.462, α 90.3, β 90.1, γ 105.4
Nb 0.703 0.441 0.757
Nb 0.128 0.280 0.352
Nb 0.274 0.588 0.191
Nb 0.970 0.989 0.004
Nb 0.432 0.869 0.535
Ag 0.170 0.356 0.928
Ag 0.912 0.831 0.746
Ag 0.495 0.046 0.781
Cl 0.507 0.805 0.707
Cl 0.877 0.097 0.322
Cl 0.320 0.938 0.391
Cl 0.687 0.059 0.575
Cl 0.723 0.080 0.074
Cl 0.233 0.906 0.910
Cl 0.277 0.245 0.497
Cl 0.879 0.372 0.424
Cl 0.772 0.361 0.920
Cl 0.406 0.256 0.745
Cl 0.170 0.966 0.623
Cl 0.163 0.684 0.535
Cl 0.123 0.624 0.045
Cl 0.530 0.769 0.219
Cl 0.265 0.177 0.014
Cl 0.898 0.071 0.840
Cl 0.712 0.806 0.968
Cl 0.094 0.925 0.147
Cl 0.701 0.791 0.470
Cl 0.983 0.620 0.795
Cl 0.520 0.496 0.114
Cl 0.003 0.638 0.283
Cl 0.401 0.232 0.259
Cl 0.015 0.367 0.189
Cl 0.451 0.532 0.847
Cl 0.944 0.346 0.685
Cl 0.603 0.516 0.613
Cl 0.387 0.502 0.351
Nb has 6 Cl at 2.24–2.58 Å; Ag has 3 to 6 Cl at 2.51–3.01 Å.
Volume 25.23 Å³/atom. Energy 0.0 meV/atom.
By those neighbours, the Nb polyhedra share edges with one another and form isolated groups; the Ag polyhedra share edges with one another and form isolated groups and chains. All the bonds between cations and anions together form isolated groups and sheets.

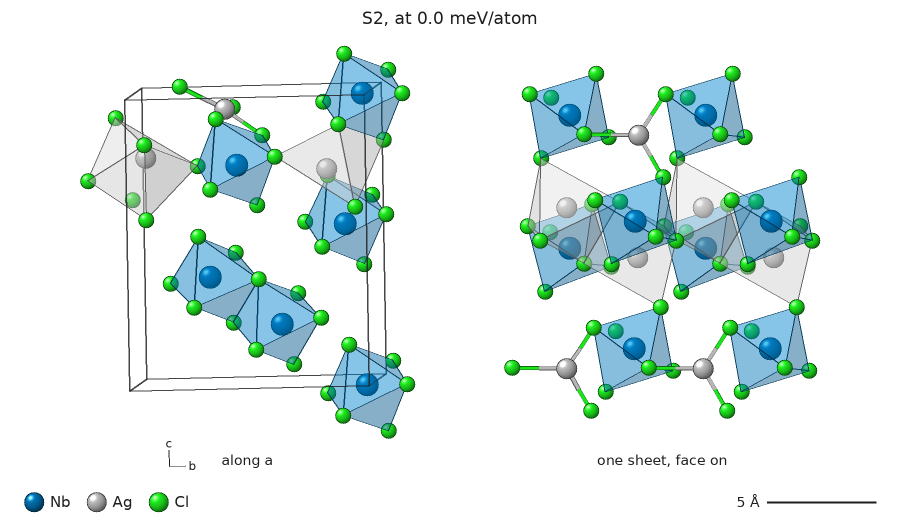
S2, at 0.0 meV/atom, seen along a (left) and as one sheet, face on (right), with its conventional cell outlined. Polyhedra are drawn round Nb and Ag where four to nine neighbours enclose it.

S3, with 36 atoms in the cell that was calculated:
P1; a 6.255, b 9.306, c 15.744, α 83.9, β 89.9, γ 89.9
Nb 0.891 0.492 0.306
Nb 0.384 0.999 0.076
Nb 0.893 0.610 0.883
Nb 0.418 0.870 0.527
Nb 0.897 0.299 0.730
Ag 0.899 0.182 0.480
Ag 0.378 0.150 0.327
Ag 0.887 0.233 0.124
Cl 0.727 0.490 0.437
Cl 0.496 0.248 0.079
Cl 0.240 0.773 0.084
Cl 0.670 0.924 0.161
Cl 0.080 0.448 0.179
Cl 0.186 0.038 0.208
Cl 0.740 0.081 0.737
Cl 0.048 0.554 0.742
Cl 0.054 0.826 0.868
Cl 0.579 0.873 0.392
Cl 0.515 0.129 0.521
Cl 0.236 0.914 0.649
Cl 0.723 0.607 0.010
Cl 0.084 0.309 0.604
Cl 0.199 0.219 0.803
Cl 0.611 0.420 0.665
Cl 0.591 0.561 0.231
Cl 0.196 0.376 0.383
Cl 0.770 0.233 0.304
Cl 0.552 0.987 0.948
Cl 0.072 0.099 0.005
Cl 0.593 0.685 0.807
Cl 0.182 0.485 0.943
Cl 0.741 0.352 0.869
Cl 0.045 0.710 0.304
Cl 0.274 0.646 0.525
Cl 0.728 0.800 0.593
Cl 0.107 0.966 0.441
Nb has 6 Cl at 2.24–2.62 Å; Ag has 5 Cl at 2.52–2.95 Å.
Volume 25.32 Å³/atom. Energy +1.0 meV/atom.
By those neighbours, the Nb polyhedra share edges with one another and form isolated groups; the Ag polyhedra share corners and edges with one another and form chains. All the bonds between cations and anions together form chains.

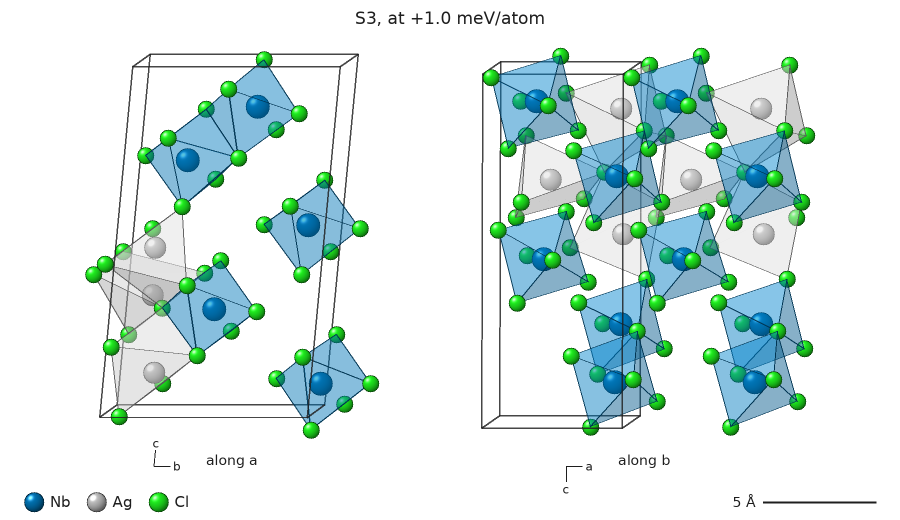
S3, at +1.0 meV/atom, seen along a (left) and along b (right), with its conventional cell outlined. Polyhedra are drawn round Nb and Ag.

S4, with 36 atoms in the cell that was calculated:
P1; a 6.244, b 11.147, c 13.523, α 90.2, β 90.3, γ 106.1
Nb 0.253 0.543 0.238
Nb 0.850 0.729 0.653
Nb 0.690 0.416 0.807
Nb 0.008 0.024 0.990
Nb 0.582 0.158 0.449
Ag 0.828 0.686 0.099
Ag 0.934 0.891 0.360
Ag 0.456 0.958 0.212
Cl 0.764 0.197 0.296
Cl 0.781 0.915 0.674
Cl 0.366 0.079 0.584
Cl 0.581 0.935 0.422
Cl 0.662 0.933 0.925
Cl 0.352 0.099 0.078
Cl 0.048 0.758 0.508
Cl 0.519 0.642 0.572
Cl 0.404 0.633 0.082
Cl 0.160 0.752 0.254
Cl 0.242 0.095 0.345
Cl 0.529 0.350 0.461
Cl 0.502 0.384 0.951
Cl 0.755 0.231 0.778
Cl 0.098 0.828 0.981
Cl 0.842 0.938 0.156
Cl 0.926 0.205 0.031
Cl 0.174 0.084 0.843
Cl 0.912 0.200 0.533
Cl 0.337 0.364 0.208
Cl 0.026 0.505 0.885
Cl 0.372 0.376 0.712
Cl 0.176 0.778 0.741
Cl 0.654 0.644 0.809
Cl 0.908 0.477 0.153
Cl 0.594 0.643 0.312
Cl 0.087 0.492 0.387
Cl 0.894 0.505 0.651
Nb has 6 Cl at 2.24–2.61 Å; Ag has 5 or 6 Cl at 2.53–3.04 Å (uncounted ones from 3.05).
Volume 25.12 Å³/atom. Energy +1.8 meV/atom.
By those neighbours, the Nb polyhedra share edges with one another and form isolated groups; the Ag polyhedra share corners and edges with one another and form chains. All the bonds between cations and anions together form chains.

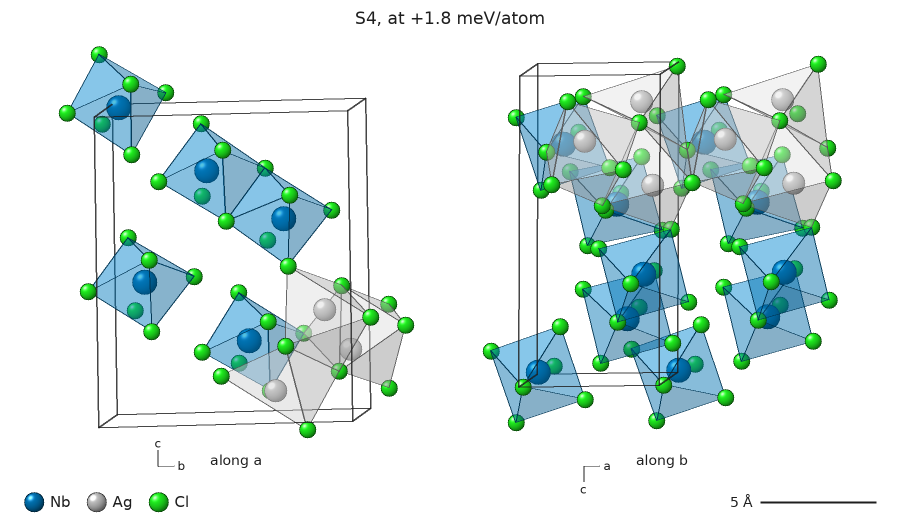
S4, at +1.8 meV/atom, seen along a (left) and along b (right), with its conventional cell outlined. Polyhedra are drawn round Nb and Ag.

S5, with 36 atoms in the cell that was calculated:
P1; a 6.238, b 9.338, c 15.678, α 84.0, β 89.3, γ 89.7
Nb 0.811 0.496 0.308
Nb 0.290 0.013 0.069
Nb 0.799 0.618 0.880
Nb 0.325 0.906 0.536
Nb 0.820 0.316 0.719
Ag 0.282 0.166 0.327
Ag 0.815 0.954 0.344
Ag 0.796 0.266 0.111
Cl 0.984 0.716 0.297
Cl 0.402 0.261 0.074
Cl 0.143 0.790 0.083
Cl 0.574 0.942 0.157
Cl 0.683 0.248 0.302
Cl 0.084 0.060 0.205
Cl 0.094 0.498 0.940
Cl 0.522 0.434 0.663
Cl 0.961 0.834 0.867
Cl 0.484 0.132 0.516
Cl 0.010 0.035 0.470
Cl 0.184 0.934 0.667
Cl 0.627 0.615 0.008
Cl 0.993 0.322 0.593
Cl 0.118 0.240 0.796
Cl 0.961 0.570 0.736
Cl 0.520 0.577 0.230
Cl 0.119 0.394 0.380
Cl 0.646 0.512 0.436
Cl 0.463 0.996 0.943
Cl 0.980 0.113 0.000
Cl 0.503 0.699 0.804
Cl 0.666 0.097 0.734
Cl 0.656 0.366 0.865
Cl 0.003 0.457 0.176
Cl 0.151 0.693 0.520
Cl 0.636 0.797 0.579
Cl 0.427 0.891 0.379
Nb has 6 Cl at 2.24–2.58 Å; Ag has 4 or 5 Cl at 2.51–2.96 Å.
Volume 25.23 Å³/atom. Energy +2.1 meV/atom.
By those neighbours, the Nb polyhedra share edges with one another and form isolated groups; the Ag polyhedra share corners and edges with one another and form chains. All the bonds between cations and anions together form isolated groups and sheets.

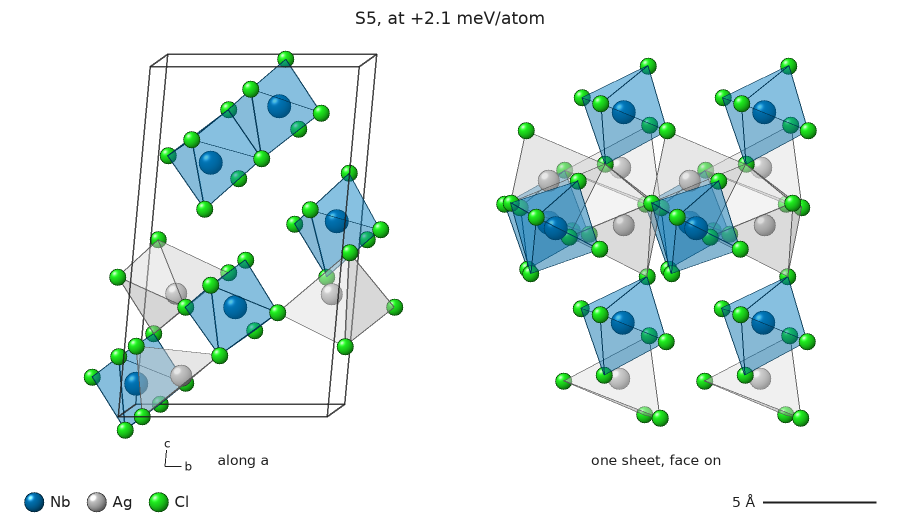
S5, at +2.1 meV/atom, seen along a (left) and as one sheet, face on (right), with its conventional cell outlined. Polyhedra are drawn round Nb and Ag.

S6, with 36 atoms in the cell that was calculated:
P1; a 6.253, b 9.308, c 15.725, α 83.7, β 89.8, γ 89.7
Nb 0.810 0.489 0.306
Nb 0.293 0.012 0.071
Nb 0.801 0.620 0.880
Nb 0.317 0.911 0.537
Nb 0.819 0.319 0.719
Ag 0.281 0.171 0.319
Ag 0.812 0.912 0.365
Ag 0.799 0.262 0.107
Cl 0.983 0.713 0.290
Cl 0.405 0.261 0.077
Cl 0.151 0.787 0.080
Cl 0.574 0.939 0.160
Cl 0.691 0.243 0.306
Cl 0.083 0.055 0.202
Cl 0.097 0.499 0.938
Cl 0.519 0.437 0.662
Cl 0.963 0.837 0.866
Cl 0.477 0.137 0.518
Cl 0.005 0.043 0.470
Cl 0.179 0.938 0.667
Cl 0.633 0.616 0.008
Cl 0.988 0.326 0.593
Cl 0.118 0.242 0.796
Cl 0.959 0.573 0.736
Cl 0.519 0.570 0.228
Cl 0.126 0.394 0.379
Cl 0.655 0.518 0.434
Cl 0.470 0.000 0.946
Cl 0.986 0.112 0.998
Cl 0.504 0.702 0.804
Cl 0.665 0.099 0.734
Cl 0.658 0.368 0.864
Cl 0.002 0.452 0.175
Cl 0.141 0.699 0.521
Cl 0.628 0.799 0.579
Cl 0.414 0.897 0.380
Nb has 6 Cl at 2.24–2.57 Å; Ag has 3 to 5 Cl at 2.48–3.06 Å.
Volume 25.27 Å³/atom. Energy +2.2 meV/atom.
By those neighbours, the Nb polyhedra share edges with one another and form isolated groups; the Ag polyhedra share corners with one another and form chains. All the bonds between cations and anions together form isolated groups and sheets.

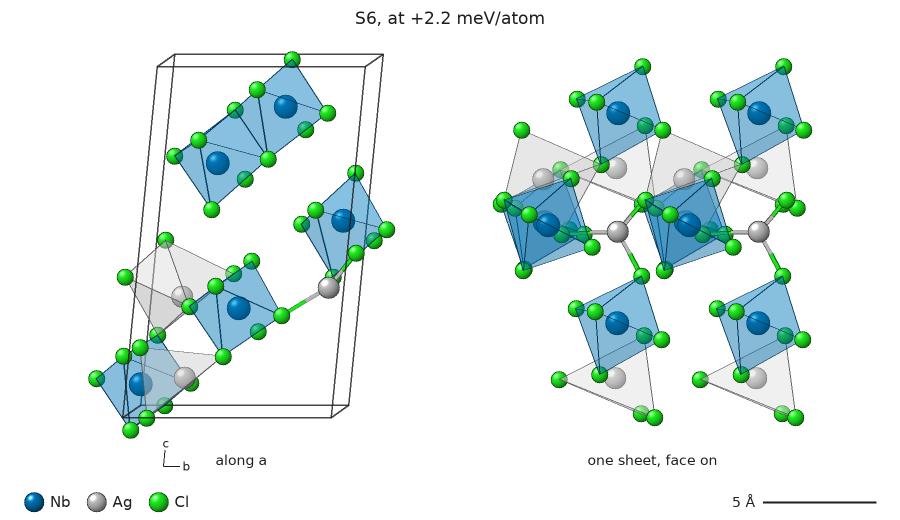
S6, at +2.2 meV/atom, seen along a (left) and as one sheet, face on (right), with its conventional cell outlined. Polyhedra are drawn round Nb and Ag where four to nine neighbours enclose it.

S7, with 36 atoms in the cell that was calculated:
P1; a 6.254, b 10.972, c 13.770, α 87.9, β 78.3, γ 81.9
Nb 0.664 0.437 0.765
Nb 0.658 0.276 0.360
Nb 0.667 0.587 0.203
Nb 0.180 0.988 0.014
Nb 0.145 0.868 0.549
Ag 0.109 0.358 0.960
Ag 0.552 0.806 0.753
Ag 0.769 0.067 0.804
Cl 0.178 0.800 0.717
Cl 0.540 0.100 0.327
Cl 0.041 0.937 0.405
Cl 0.233 0.057 0.586
Cl 0.833 0.071 0.082
Cl 0.564 0.911 0.925
Cl 0.007 0.229 0.267
Cl 0.314 0.371 0.432
Cl 0.734 0.348 0.923
Cl 0.510 0.254 0.751
Cl 0.758 0.957 0.636
Cl 0.004 0.685 0.542
Cl 0.568 0.628 0.056
Cl 0.785 0.764 0.235
Cl 0.330 0.176 0.030
Cl 0.137 0.070 0.852
Cl 0.086 0.803 0.978
Cl 0.289 0.923 0.158
Cl 0.498 0.792 0.483
Cl 0.799 0.614 0.805
Cl 0.026 0.500 0.129
Cl 0.319 0.636 0.294
Cl 0.568 0.371 0.196
Cl 0.769 0.233 0.503
Cl 0.312 0.524 0.862
Cl 0.007 0.352 0.688
Cl 0.554 0.517 0.626
Cl 0.769 0.495 0.362
Nb has 6 Cl at 2.24–2.59 Å; Ag has 4 Cl at 2.50–2.76 Å.
Volume 25.45 Å³/atom. Energy +2.4 meV/atom.
By those neighbours, the Nb polyhedra share edges with one another and form isolated groups; the Ag polyhedra share edges with one another and form isolated groups. All the bonds between cations and anions together form sheets.

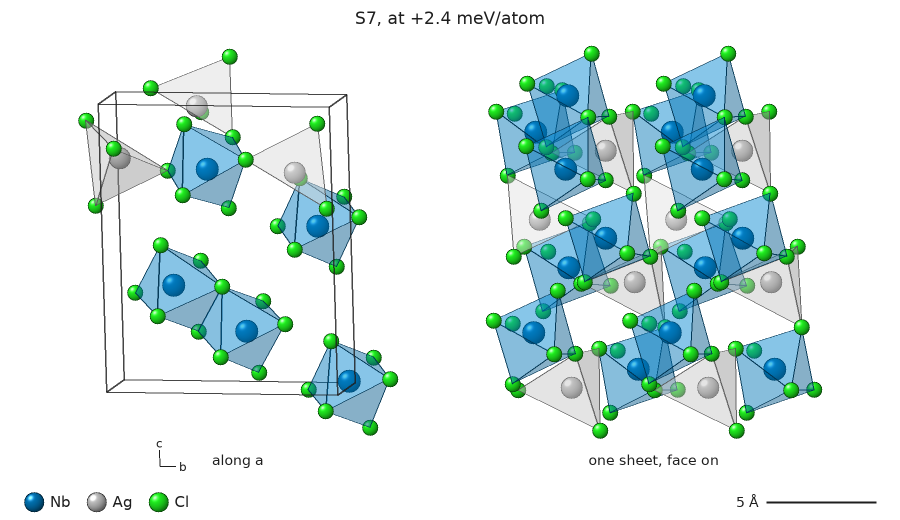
S7, at +2.4 meV/atom, seen along a (left) and as one sheet, face on (right), with its conventional cell outlined. Polyhedra are drawn round Nb and Ag.

S8, with 36 atoms in the cell that was calculated:
P1; a 6.237, b 9.322, c 15.651, α 95.7, β 90.7, γ 90.3
Nb 0.644 0.521 0.295
Nb 0.617 0.634 0.756
Nb 0.132 0.042 0.529
Nb 0.124 0.221 0.941
Nb 0.146 0.916 0.101
Ag 0.129 0.578 0.560
Ag 0.655 0.371 0.555
Ag 0.131 0.233 0.304
Cl 0.419 0.958 0.451
Cl 0.958 0.821 0.521
Cl 0.259 0.288 0.519
Cl 0.933 0.078 0.398
Cl 0.299 0.028 0.657
Cl 0.932 0.506 0.691
Cl 0.760 0.602 0.887
Cl 0.533 0.271 0.297
Cl 0.476 0.536 0.167
Cl 0.355 0.590 0.378
Cl 0.846 0.471 0.427
Cl 0.457 0.405 0.737
Cl 0.512 0.651 0.601
Cl 0.792 0.745 0.307
Cl 0.958 0.428 0.223
Cl 0.307 0.738 0.802
Cl 0.792 0.848 0.743
Cl 0.292 0.169 0.087
Cl 0.828 0.295 0.020
Cl 0.319 0.915 0.229
Cl 0.420 0.104 0.884
Cl 0.441 0.836 0.025
Cl 0.951 0.218 0.815
Cl 0.825 0.142 0.603
Cl 0.857 0.038 0.164
Cl 0.981 0.966 0.959
Cl 0.281 0.441 0.956
Cl 0.977 0.701 0.088
Nb has 6 Cl at 2.24–2.59 Å; Ag has 3 or 5 Cl at 2.49–2.91 Å.
Volume 25.15 Å³/atom. Energy +2.6 meV/atom.
By those neighbours, the Nb polyhedra share edges with one another and form isolated groups; the Ag polyhedra share edges with one another and form isolated groups and chains. All the bonds between cations and anions together form isolated groups and sheets.

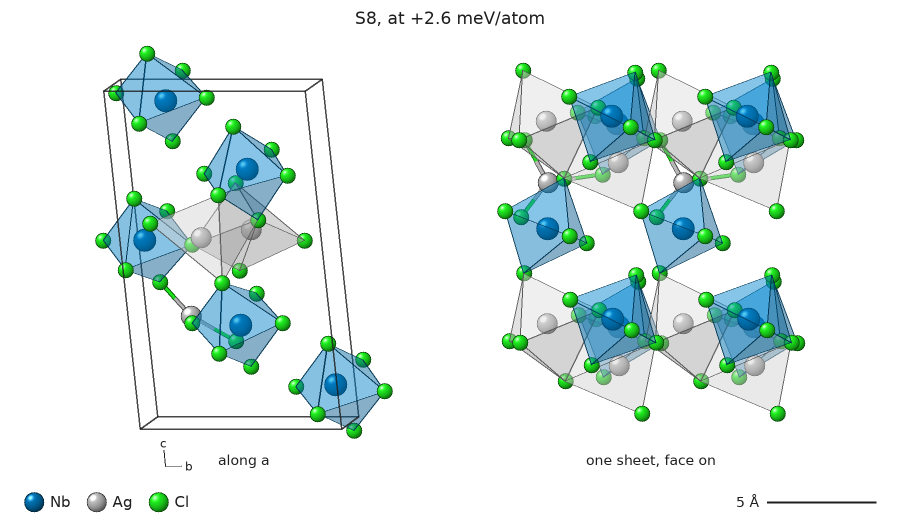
S8, at +2.6 meV/atom, seen along a (left) and as one sheet, face on (right), with its conventional cell outlined. Polyhedra are drawn round Nb and Ag where four to nine neighbours enclose it.

S9, with 36 atoms in the cell that was calculated:
P1; a 6.281, b 9.278, c 15.691, α 96.2, β 90.2, γ 90.5
Nb 0.525 0.553 0.218
Nb 0.524 0.735 0.640
Nb 0.518 0.428 0.798
Nb 0.015 0.039 0.990
Nb 0.020 0.118 0.438
Ag 0.528 0.400 0.448
Ag 0.516 0.810 0.041
Ag 0.015 0.864 0.229
Cl 0.196 0.153 0.309
Cl 0.357 0.949 0.656
Cl 0.858 0.114 0.569
Cl 0.155 0.888 0.436
Cl 0.704 0.936 0.920
Cl 0.869 0.264 0.999
Cl 0.826 0.815 0.713
Cl 0.232 0.608 0.581
Cl 0.713 0.588 0.091
Cl 0.825 0.657 0.298
Cl 0.714 0.044 0.364
Cl 0.924 0.374 0.441
Cl 0.357 0.429 0.927
Cl 0.679 0.212 0.782
Cl 0.124 0.790 0.997
Cl 0.817 0.003 0.125
Cl 0.299 0.116 0.077
Cl 0.184 0.050 0.864
Cl 0.336 0.208 0.517
Cl 0.223 0.485 0.143
Cl 0.813 0.552 0.856
Cl 0.218 0.350 0.723
Cl 0.683 0.734 0.511
Cl 0.373 0.683 0.784
Cl 0.411 0.809 0.220
Cl 0.656 0.328 0.223
Cl 0.339 0.557 0.349
Cl 0.672 0.481 0.654
Nb has 6 Cl at 2.24–2.57 Å; Ag has 3 or 5 Cl at 2.49–2.88 Å.
Volume 25.25 Å³/atom. Energy +3.6 meV/atom.
By those neighbours, the Nb polyhedra share edges with one another and form isolated groups; the Ag polyhedra share corners with one another and form isolated groups and chains. All the bonds between cations and anions together form isolated groups and chains.

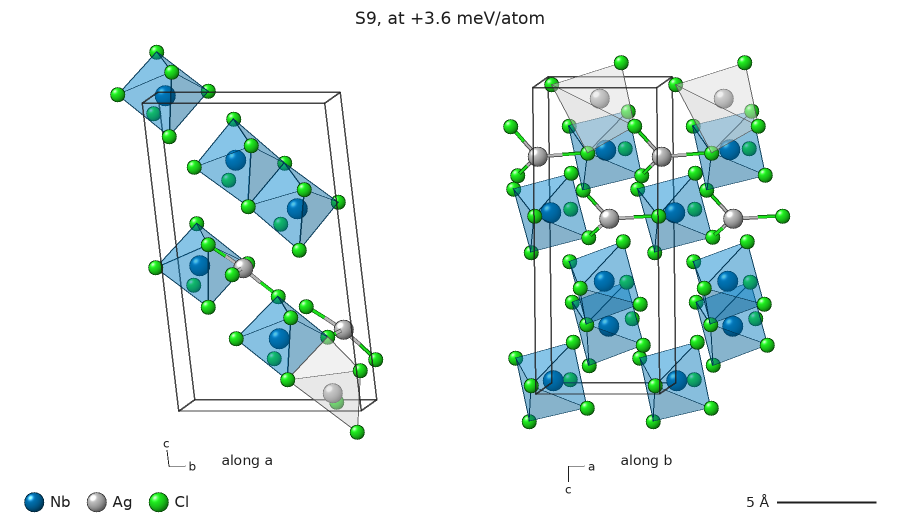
S9, at +3.6 meV/atom, seen along a (left) and along b (right), with its conventional cell outlined. Polyhedra are drawn round Nb and Ag where four to nine neighbours enclose it.

S10, with 36 atoms in the cell that was calculated:
P1; a 6.269, b 9.467, c 16.172, α 82.5, β 78.9, γ 80.2
Nb 0.551 0.514 0.695
Nb 0.806 0.005 0.924
Nb 0.092 0.391 0.117
Nb 0.196 0.130 0.472
Nb 0.905 0.702 0.268
Ag 0.721 0.834 0.513
Ag 0.972 0.833 0.695
Ag 0.404 0.761 0.885
Cl 0.457 0.513 0.566
Cl 0.994 0.759 0.910
Cl 0.585 0.222 0.923
Cl 0.098 0.088 0.834
Cl 0.677 0.555 0.821
Cl 0.663 0.967 0.796
Cl 0.682 0.914 0.258
Cl 0.149 0.454 0.257
Cl 0.312 0.179 0.135
Cl 0.306 0.131 0.601
Cl 0.354 0.873 0.474
Cl 0.056 0.083 0.357
Cl 0.995 0.388 0.990
Cl 0.023 0.699 0.394
Cl 0.215 0.791 0.196
Cl 0.627 0.572 0.330
Cl 0.240 0.442 0.772
Cl 0.881 0.624 0.620
Cl 0.381 0.770 0.697
Cl 0.507 0.890 0.002
Cl 0.932 0.016 0.045
Cl 0.779 0.307 0.191
Cl 0.374 0.521 0.058
Cl 0.850 0.641 0.129
Cl 0.768 0.299 0.696
Cl 0.988 0.351 0.478
Cl 0.507 0.203 0.395
Cl 0.870 0.031 0.565
Nb has 6 Cl at 2.25–2.60 Å; Ag has 4 Cl at 2.46–2.82 Å.
Volume 25.64 Å³/atom. Energy +3.6 meV/atom.
By those neighbours, the Nb polyhedra share edges with one another and form isolated groups; the Ag polyhedra share corners and edges with one another and form isolated groups. All the bonds between cations and anions together form chains.

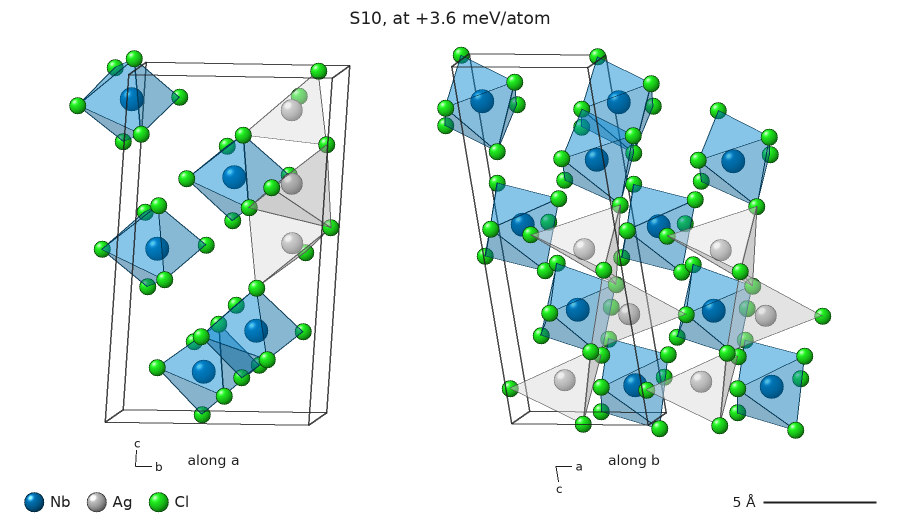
S10, at +3.6 meV/atom, seen along a (left) and along b (right), with its conventional cell outlined. Polyhedra are drawn round Nb and Ag.

S11, with 36 atoms in the cell that was calculated:
P1; a 6.341, b 9.501, c 15.801, α 82.8, β 80.0, γ 82.2
Nb 0.508 0.525 0.701
Nb 0.786 0.015 0.932
Nb 0.082 0.395 0.128
Nb 0.182 0.133 0.485
Nb 0.883 0.706 0.279
Ag 0.690 0.871 0.534
Ag 0.933 0.796 0.737
Ag 0.372 0.750 0.916
Cl 0.428 0.521 0.567
Cl 0.974 0.767 0.912
Cl 0.582 0.229 0.941
Cl 0.062 0.097 0.832
Cl 0.842 0.632 0.631
Cl 0.612 0.970 0.813
Cl 0.674 0.914 0.261
Cl 0.115 0.460 0.274
Cl 0.291 0.188 0.153
Cl 0.349 0.141 0.603
Cl 0.357 0.885 0.472
Cl 0.985 0.080 0.384
Cl 0.010 0.391 0.994
Cl 0.974 0.704 0.412
Cl 0.196 0.796 0.213
Cl 0.600 0.575 0.331
Cl 0.197 0.452 0.776
Cl 0.629 0.563 0.836
Cl 0.355 0.774 0.702
Cl 0.511 0.891 0.022
Cl 0.951 0.014 0.048
Cl 0.768 0.307 0.193
Cl 0.370 0.526 0.076
Cl 0.854 0.641 0.132
Cl 0.709 0.310 0.708
Cl 0.980 0.348 0.499
Cl 0.453 0.216 0.387
Cl 0.910 0.017 0.598
Nb has 6 Cl at 2.25–2.59 Å; Ag has 4 or 5 Cl at 2.46–2.92 Å.
Volume 25.66 Å³/atom. Energy +3.6 meV/atom.
By those neighbours, the Nb polyhedra share edges with one another and form isolated groups; the Ag polyhedra share corners and edges with one another and form chains. All the bonds between cations and anions together form chains.

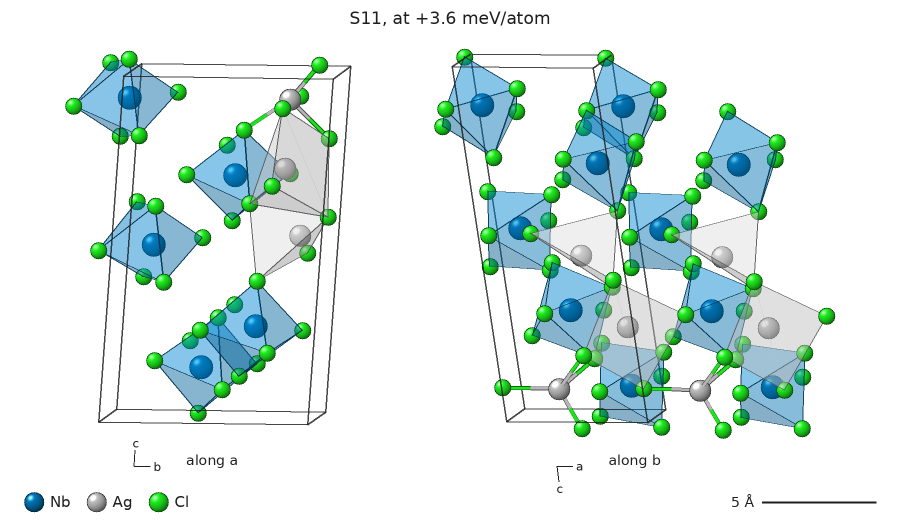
S11, at +3.6 meV/atom, seen along a (left) and along b (right), with its conventional cell outlined. Polyhedra are drawn round Nb and Ag where four to nine neighbours enclose it.

S12, with 36 atoms in the cell that was calculated:
P1; a 6.301, b 9.482, c 16.026, α 82.5, β 79.4, γ 80.7
Nb 0.528 0.512 0.691
Nb 0.794 0.002 0.921
Nb 0.084 0.386 0.115
Nb 0.184 0.126 0.471
Nb 0.895 0.697 0.266
Ag 0.707 0.844 0.514
Ag 0.948 0.808 0.708
Ag 0.388 0.749 0.892
Cl 0.437 0.510 0.561
Cl 0.982 0.755 0.904
Cl 0.577 0.218 0.924
Cl 0.078 0.085 0.827
Cl 0.655 0.551 0.820
Cl 0.636 0.962 0.797
Cl 0.676 0.908 0.253
Cl 0.134 0.449 0.257
Cl 0.300 0.176 0.136
Cl 0.320 0.131 0.595
Cl 0.354 0.872 0.466
Cl 0.018 0.076 0.362
Cl 0.995 0.382 0.985
Cl 0.002 0.694 0.395
Cl 0.205 0.785 0.196
Cl 0.615 0.568 0.325
Cl 0.219 0.440 0.768
Cl 0.858 0.620 0.618
Cl 0.364 0.766 0.693
Cl 0.505 0.884 0.004
Cl 0.936 0.008 0.040
Cl 0.771 0.301 0.186
Cl 0.368 0.516 0.059
Cl 0.848 0.635 0.124
Cl 0.740 0.297 0.694
Cl 0.973 0.344 0.479
Cl 0.477 0.205 0.384
Cl 0.884 0.018 0.573
Nb has 6 Cl at 2.25–2.59 Å; Ag has 4 Cl at 2.45–2.86 Å.
Volume 25.66 Å³/atom. Energy +3.7 meV/atom.
By those neighbours, the Nb polyhedra share edges with one another and form isolated groups; the Ag polyhedra share corners and edges with one another and form isolated groups. All the bonds between cations and anions together form chains.

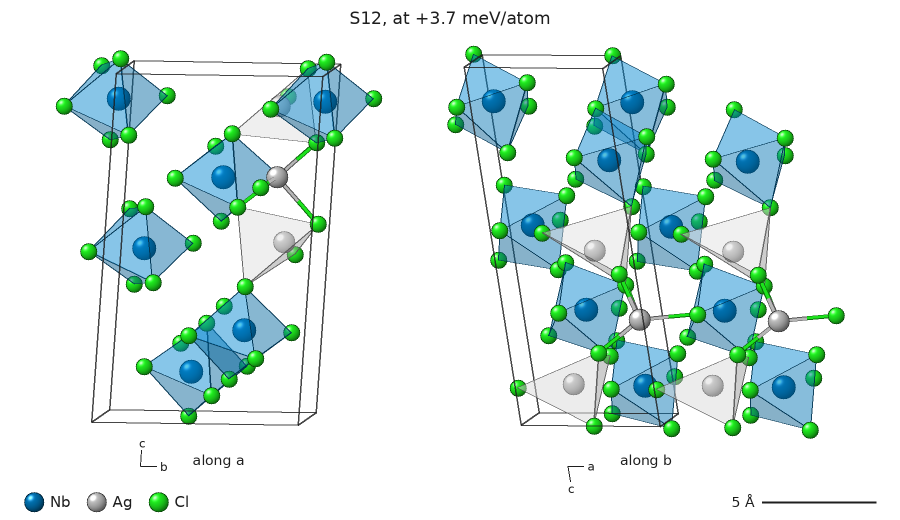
S12, at +3.7 meV/atom, seen along a (left) and along b (right), with its conventional cell outlined. Polyhedra are drawn round Nb and Ag where four to nine neighbours enclose it.

S13, with 36 atoms in the cell that was calculated:
P1; a 6.299, b 9.506, c 15.808, α 83.3, β 81.4, γ 79.1
Nb 0.532 0.517 0.690
Nb 0.797 0.007 0.920
Nb 0.099 0.397 0.114
Nb 0.236 0.086 0.476
Nb 0.927 0.709 0.269
Ag 0.676 0.371 0.447
Ag 0.929 0.810 0.699
Ag 0.393 0.763 0.883
Cl 0.397 0.517 0.560
Cl 0.987 0.760 0.906
Cl 0.574 0.224 0.920
Cl 0.075 0.086 0.827
Cl 0.667 0.551 0.819
Cl 0.637 0.967 0.791
Cl 0.697 0.918 0.250
Cl 0.158 0.460 0.261
Cl 0.327 0.187 0.135
Cl 0.366 0.125 0.599
Cl 0.438 0.861 0.471
Cl 0.094 0.084 0.349
Cl 0.001 0.388 0.984
Cl 0.018 0.712 0.401
Cl 0.226 0.794 0.198
Cl 0.634 0.587 0.322
Cl 0.231 0.442 0.768
Cl 0.825 0.627 0.612
Cl 0.339 0.768 0.697
Cl 0.510 0.895 0.000
Cl 0.940 0.019 0.041
Cl 0.798 0.313 0.186
Cl 0.377 0.524 0.059
Cl 0.862 0.646 0.124
Cl 0.743 0.297 0.685
Cl 0.056 0.340 0.480
Cl 0.531 0.183 0.386
Cl 0.925 0.011 0.553
Nb has 6 Cl at 2.24–2.55 Å; Ag has 4 or 5 Cl at 2.48–3.01 Å.
Volume 25.42 Å³/atom. Energy +4.0 meV/atom.
By those neighbours, the Nb polyhedra share edges with one another and form isolated groups; the Ag polyhedra share corners with one another and form isolated groups and chains. All the bonds between cations and anions together form sheets.

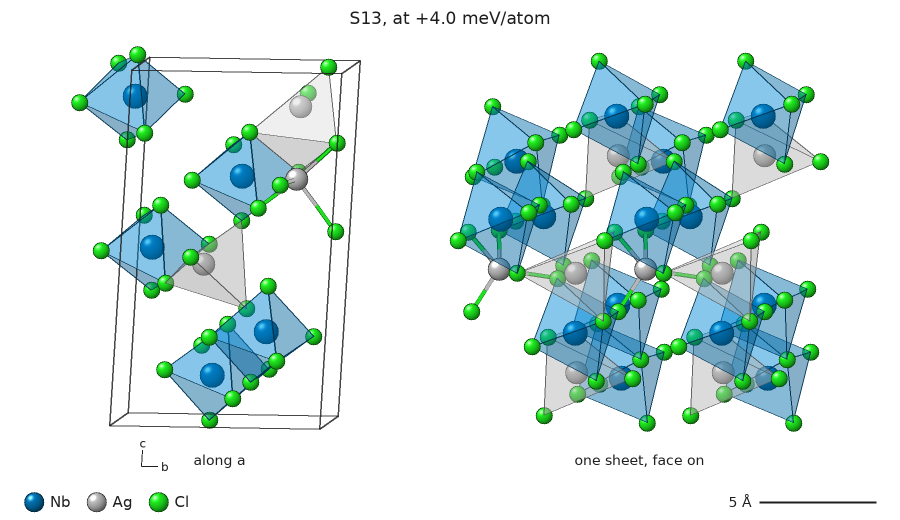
S13, at +4.0 meV/atom, seen along a (left) and as one sheet, face on (right), with its conventional cell outlined. Polyhedra are drawn round Nb and Ag where four to nine neighbours enclose it.

S14, with 36 atoms in the cell that was calculated:
P1; a 6.280, b 9.229, c 15.698, α 95.7, β 90.2, γ 90.8
Nb 0.390 0.614 0.198
Nb 0.893 0.315 0.845
Nb 0.399 0.775 0.606
Nb 0.882 0.209 0.383
Nb 0.395 0.922 0.039
Ag 0.897 0.060 0.629
Ag 0.393 0.590 0.828
Ag 0.902 0.459 0.582
Cl 0.016 0.982 0.401
Cl 0.296 0.021 0.617
Cl 0.543 0.669 0.052
Cl 0.731 0.304 0.973
Cl 0.044 0.233 0.256
Cl 0.701 0.850 0.693
Cl 0.031 0.086 0.835
Cl 0.244 0.870 0.182
Cl 0.598 0.240 0.763
Cl 0.687 0.739 0.253
Cl 0.176 0.311 0.467
Cl 0.206 0.760 0.740
Cl 0.090 0.536 0.122
Cl 0.211 0.410 0.915
Cl 0.698 0.197 0.528
Cl 0.572 0.796 0.482
Cl 0.696 0.006 0.112
Cl 0.558 0.922 0.910
Cl 0.101 0.798 0.979
Cl 0.232 0.139 0.052
Cl 0.740 0.445 0.396
Cl 0.499 0.533 0.616
Cl 0.229 0.613 0.325
Cl 0.083 0.350 0.710
Cl 0.567 0.114 0.328
Cl 0.080 0.701 0.536
Cl 0.793 0.566 0.839
Cl 0.549 0.396 0.182
Nb has 6 Cl at 2.24–2.58 Å; Ag has 3 or 6 Cl at 2.47–3.07 Å (uncounted ones from 3.06).
Volume 25.14 Å³/atom. Energy +4.2 meV/atom.
By those neighbours, the Nb polyhedra share edges with one another and form isolated groups; the Ag polyhedra share corners with one another and form isolated groups. All the bonds between cations and anions together form isolated groups and sheets.

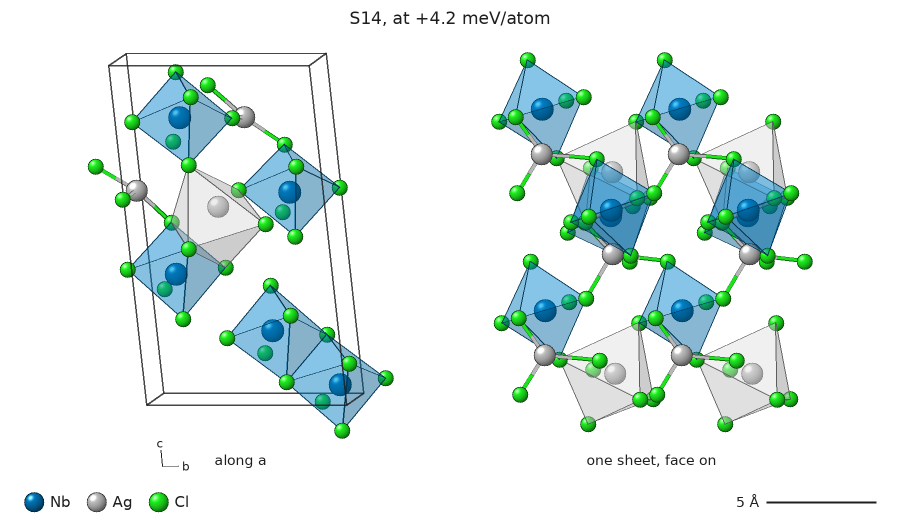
S14, at +4.2 meV/atom, seen along a (left) and as one sheet, face on (right), with its conventional cell outlined. Polyhedra are drawn round Nb and Ag where four to nine neighbours enclose it.

S15, with 36 atoms in the cell that was calculated:
P1; a 6.279, b 9.655, c 15.721, α 83.5, β 82.0, γ 78.0
Nb 0.393 0.692 0.295
Nb 0.953 0.608 0.746
Nb 0.684 0.130 0.505
Nb 0.086 0.313 0.090
Nb 0.251 0.004 0.934
Ag 0.107 0.257 0.632
Ag 0.511 0.566 0.565
Ag 0.843 0.969 0.259
Cl 0.939 0.264 0.445
Cl 0.408 0.358 0.507
Cl 0.737 0.178 0.647
Cl 0.567 0.119 0.372
Cl 0.917 0.919 0.507
Cl 0.226 0.390 0.743
Cl 0.052 0.644 0.874
Cl 0.608 0.471 0.294
Cl 0.256 0.685 0.168
Cl 0.100 0.623 0.377
Cl 0.546 0.738 0.418
Cl 0.687 0.482 0.802
Cl 0.901 0.555 0.599
Cl 0.218 0.944 0.300
Cl 0.690 0.786 0.204
Cl 0.714 0.819 0.729
Cl 0.241 0.721 0.669
Cl 0.185 0.314 0.222
Cl 0.952 0.925 0.009
Cl 0.011 0.252 0.946
Cl 0.139 0.003 0.804
Cl 0.792 0.196 0.144
Cl 0.850 0.521 0.073
Cl 0.386 0.028 0.574
Cl 0.317 0.065 0.081
Cl 0.477 0.792 0.952
Cl 0.380 0.395 0.016
Cl 0.529 0.123 0.881
Nb has 6 Cl at 2.25–2.56 Å; Ag has 4 or 5 Cl at 2.47–2.91 Å.
Volume 25.55 Å³/atom. Energy +4.4 meV/atom.
By those neighbours, the Nb polyhedra share edges with one another and form isolated groups; the Ag polyhedra share corners with one another and form isolated groups and chains. All the bonds between cations and anions together form sheets.

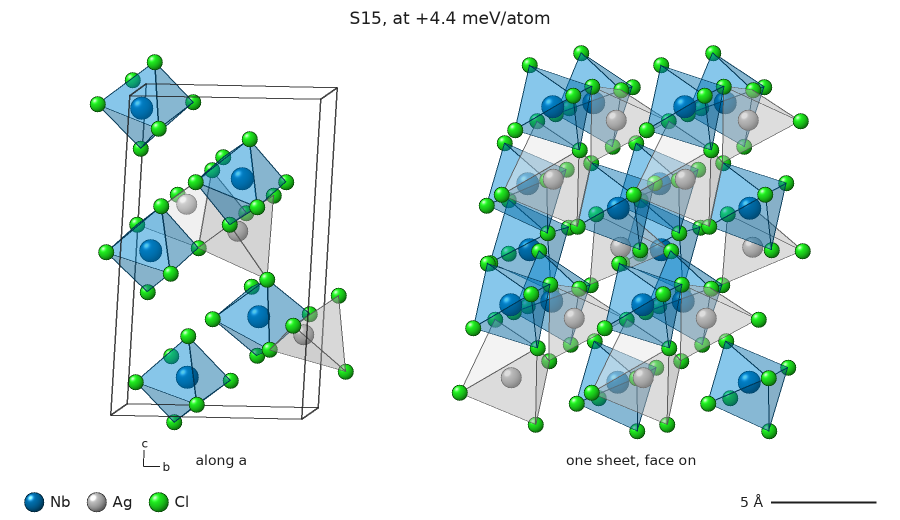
S15, at +4.4 meV/atom, seen along a (left) and as one sheet, face on (right), with its conventional cell outlined. Polyhedra are drawn round Nb and Ag.

S16, with 36 atoms in the cell that was calculated:
P1; a 6.289, b 11.368, c 14.142, α 112.2, β 102.7, γ 91.0
Nb 0.707 0.237 0.456
Nb 0.111 0.656 0.278
Nb 0.271 0.796 0.589
Nb 0.973 0.966 0.967
Nb 0.400 0.434 0.851
Ag 0.120 0.089 0.276
Ag 0.962 0.332 0.000
Ag 0.556 0.184 0.148
Cl 0.508 0.249 0.741
Cl 0.891 0.714 0.158
Cl 0.287 0.601 0.980
Cl 0.573 0.377 0.002
Cl 0.685 0.881 0.003
Cl 0.283 0.092 0.966
Cl 0.416 0.784 0.296
Cl 0.830 0.534 0.289
Cl 0.735 0.047 0.300
Cl 0.449 0.292 0.318
Cl 0.080 0.297 0.836
Cl 0.200 0.481 0.717
Cl 0.156 0.974 0.693
Cl 0.482 0.729 0.705
Cl 0.219 0.931 0.108
Cl 0.938 0.180 0.115
Cl 0.756 0.042 0.856
Cl 0.041 0.786 0.845
Cl 0.719 0.552 0.872
Cl 0.925 0.162 0.564
Cl 0.557 0.906 0.569
Cl 0.960 0.668 0.565
Cl 0.249 0.480 0.175
Cl 0.036 0.838 0.429
Cl 0.393 0.115 0.453
Cl 0.986 0.340 0.426
Cl 0.630 0.417 0.578
Cl 0.341 0.612 0.434
Nb has 6 Cl at 2.24–2.63 Å; Ag has 3 to 5 Cl at 2.48–2.88 Å.
Volume 25.21 Å³/atom. Energy +4.4 meV/atom.
By those neighbours, the Nb polyhedra share edges with one another and form isolated groups; the Ag polyhedra share corners with one another and form chains. All the bonds between cations and anions together form chains.

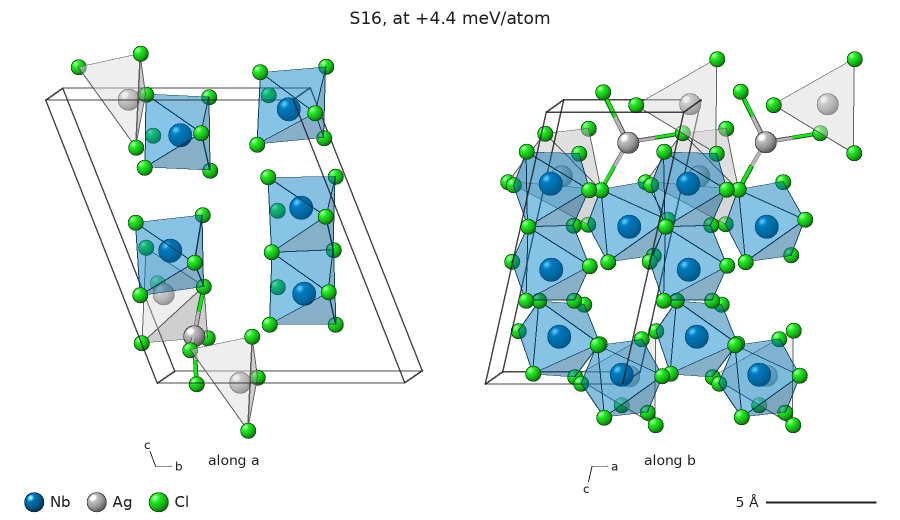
S16, at +4.4 meV/atom, seen along a (left) and along b (right), with its conventional cell outlined. Polyhedra are drawn round Nb and Ag where four to nine neighbours enclose it.

S17, with 36 atoms in the cell that was calculated:
P1; a 6.234, b 11.137, c 13.728, α 89.6, β 89.5, γ 74.0
Nb 0.110 0.447 0.226
Nb 0.699 0.280 0.655
Nb 0.543 0.590 0.810
Nb 0.830 0.999 0.989
Nb 0.418 0.860 0.466
Ag 0.798 0.165 0.342
Ag 0.935 0.824 0.236
Ag 0.328 0.042 0.203
Cl 0.331 0.816 0.298
Cl 0.954 0.095 0.679
Cl 0.536 0.928 0.606
Cl 0.175 0.065 0.438
Cl 0.103 0.080 0.930
Cl 0.568 0.907 0.075
Cl 0.533 0.248 0.514
Cl 0.947 0.368 0.578
Cl 0.003 0.347 0.095
Cl 0.375 0.245 0.266
Cl 0.698 0.949 0.378
Cl 0.680 0.673 0.464
Cl 0.697 0.622 0.952
Cl 0.291 0.775 0.782
Cl 0.567 0.188 0.996
Cl 0.916 0.058 0.163
Cl 0.093 0.809 0.029
Cl 0.726 0.934 0.846
Cl 0.140 0.790 0.530
Cl 0.824 0.629 0.194
Cl 0.291 0.500 0.882
Cl 0.819 0.636 0.717
Cl 0.425 0.229 0.747
Cl 0.808 0.365 0.811
Cl 0.371 0.509 0.136
Cl 0.836 0.386 0.326
Cl 0.226 0.520 0.368
Cl 0.434 0.502 0.653
Nb has 6 Cl at 2.25–2.59 Å; Ag has 4 to 6 Cl at 2.51–3.00 Å.
Volume 25.45 Å³/atom. Energy +4.6 meV/atom.
By those neighbours, the Nb polyhedra share edges with one another and form isolated groups; the Ag polyhedra share corners and edges with one another and form chains. All the bonds between cations and anions together form sheets.

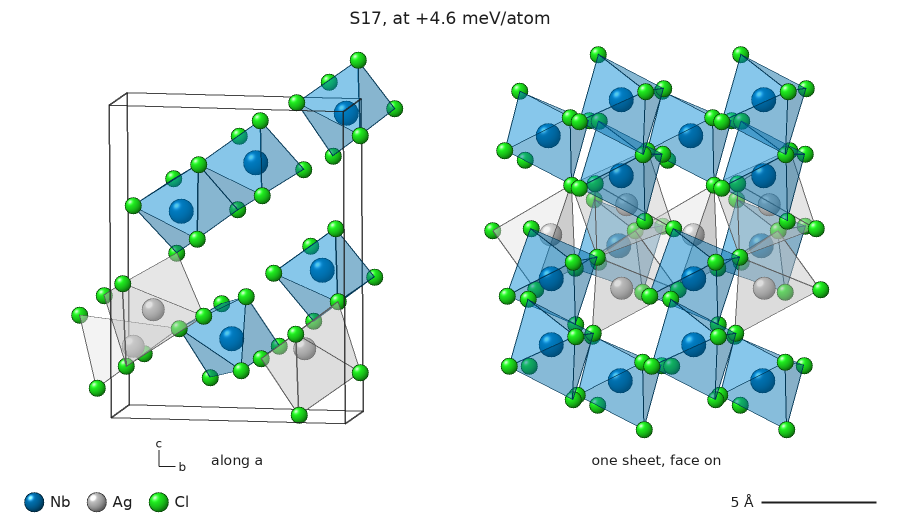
S17, at +4.6 meV/atom, seen along a (left) and as one sheet, face on (right), with its conventional cell outlined. Polyhedra are drawn round Nb and Ag.

S18, with 36 atoms in the cell that was calculated:
P1; a 6.272, b 10.800, c 13.896, α 89.3, β 79.1, γ 83.4
Nb 0.502 0.436 0.771
Nb 0.486 0.257 0.350
Nb 0.482 0.570 0.201
Nb 0.004 0.959 0.019
Nb 0.970 0.824 0.562
Ag 0.395 0.069 0.597
Ag 0.571 0.043 0.824
Ag 0.980 0.293 0.913
Cl 0.597 0.884 0.667
Cl 0.373 0.072 0.325
Cl 0.314 0.789 0.474
Cl 0.008 0.045 0.589
Cl 0.660 0.053 0.077
Cl 0.886 0.777 0.981
Cl 0.833 0.212 0.262
Cl 0.153 0.341 0.436
Cl 0.567 0.340 0.923
Cl 0.956 0.042 0.854
Cl 0.816 0.900 0.429
Cl 0.869 0.631 0.544
Cl 0.361 0.605 0.060
Cl 0.596 0.752 0.231
Cl 0.152 0.154 0.035
Cl 0.353 0.227 0.753
Cl 0.364 0.882 0.934
Cl 0.081 0.902 0.167
Cl 0.076 0.779 0.709
Cl 0.624 0.614 0.804
Cl 0.821 0.478 0.123
Cl 0.139 0.609 0.294
Cl 0.623 0.226 0.493
Cl 0.377 0.342 0.198
Cl 0.144 0.499 0.862
Cl 0.834 0.339 0.693
Cl 0.384 0.490 0.630
Cl 0.592 0.480 0.356
Nb has 6 Cl at 2.24–2.62 Å; Ag has 4 or 5 Cl at 2.49–2.93 Å.
Volume 25.50 Å³/atom. Energy +4.7 meV/atom.
By those neighbours, the Nb polyhedra share edges with one another and form isolated groups; the Ag polyhedra share corners and edges with one another and form chains. All the bonds between cations and anions together form chains.

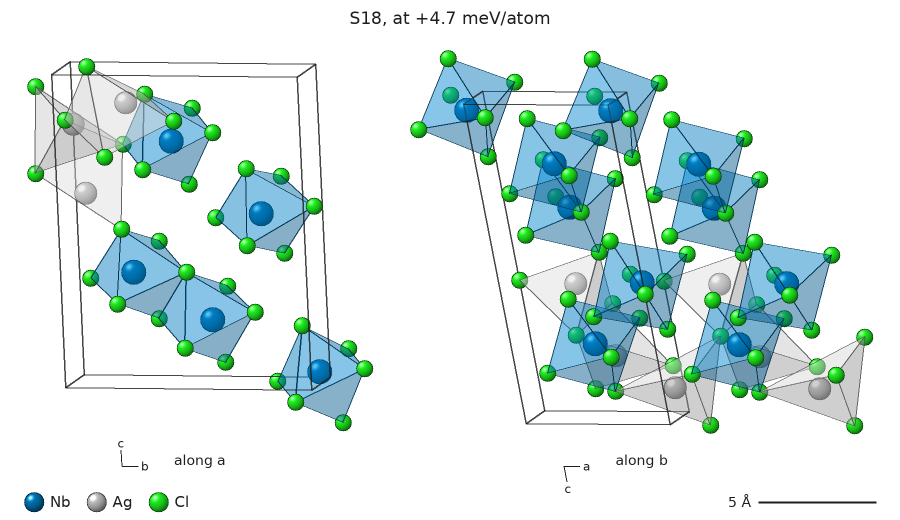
S18, at +4.7 meV/atom, seen along a (left) and along b (right), with its conventional cell outlined. Polyhedra are drawn round Nb and Ag.

S19, with 36 atoms in the cell that was calculated:
P1; a 6.300, b 9.554, c 15.874, α 82.6, β 81.0, γ 78.8
Nb 0.903 0.516 0.693
Nb 0.174 0.995 0.929
Nb 0.472 0.378 0.125
Nb 0.610 0.091 0.473
Nb 0.317 0.684 0.282
Ag 0.306 0.759 0.729
Ag 0.040 0.099 0.627
Ag 0.770 0.709 0.919
Cl 0.136 0.296 0.707
Cl 0.362 0.745 0.917
Cl 0.955 0.213 0.926
Cl 0.464 0.068 0.842
Cl 0.720 0.757 0.703
Cl 0.023 0.956 0.799
Cl 0.242 0.625 0.137
Cl 0.438 0.680 0.408
Cl 0.703 0.167 0.140
Cl 0.344 0.939 0.551
Cl 0.858 0.880 0.486
Cl 0.516 0.046 0.347
Cl 0.366 0.377 0.996
Cl 0.615 0.765 0.203
Cl 0.760 0.500 0.065
Cl 0.552 0.434 0.267
Cl 0.620 0.431 0.780
Cl 0.208 0.612 0.617
Cl 0.788 0.492 0.569
Cl 0.879 0.885 0.007
Cl 0.304 0.001 0.053
Cl 0.177 0.292 0.200
Cl 0.094 0.898 0.267
Cl 0.038 0.562 0.338
Cl 0.051 0.552 0.826
Cl 0.327 0.288 0.484
Cl 0.871 0.223 0.415
Cl 0.645 0.133 0.620
Nb has 6 Cl at 2.24–2.57 Å; Ag has 4 or 5 Cl at 2.46–3.04 Å (uncounted ones from 3.11).
Volume 25.59 Å³/atom. Energy +4.8 meV/atom.
By those neighbours, the Nb polyhedra share edges with one another and form isolated groups; the Ag polyhedra share corners with one another and form chains. All the bonds between cations and anions together form sheets.

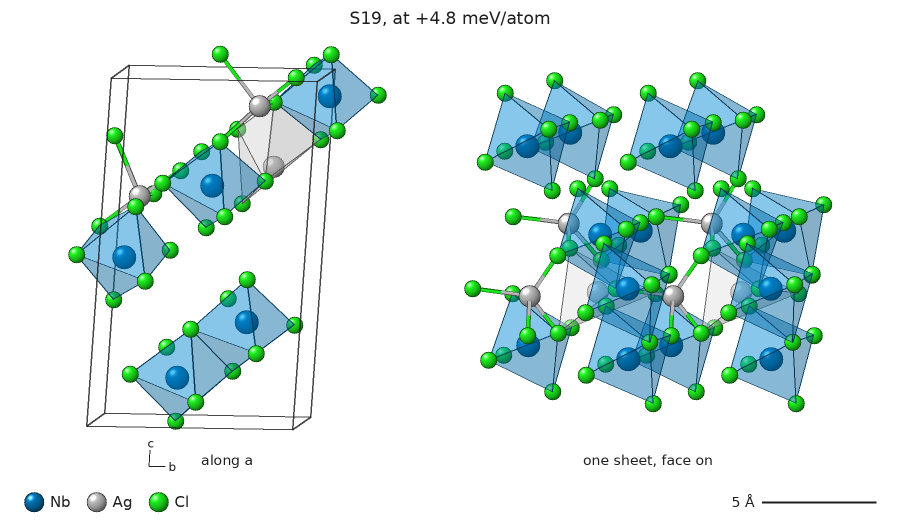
S19, at +4.8 meV/atom, seen along a (left) and as one sheet, face on (right), with its conventional cell outlined. Polyhedra are drawn round Nb and Ag where four to nine neighbours enclose it.

S20, with 36 atoms in the cell that was calculated:
P1; a 6.284, b 9.593, c 15.854, α 82.5, β 81.1, γ 78.9
Nb 0.909 0.510 0.694
Nb 0.180 0.989 0.928
Nb 0.478 0.370 0.124
Nb 0.615 0.080 0.473
Nb 0.322 0.674 0.281
Ag 0.310 0.757 0.727
Ag 0.051 0.108 0.619
Ag 0.775 0.699 0.921
Cl 0.144 0.291 0.708
Cl 0.367 0.740 0.915
Cl 0.961 0.206 0.926
Cl 0.473 0.062 0.842
Cl 0.727 0.750 0.702
Cl 0.031 0.953 0.797
Cl 0.249 0.617 0.136
Cl 0.442 0.671 0.408
Cl 0.709 0.160 0.140
Cl 0.347 0.930 0.551
Cl 0.862 0.870 0.485
Cl 0.517 0.038 0.347
Cl 0.373 0.369 0.995
Cl 0.621 0.756 0.203
Cl 0.767 0.491 0.065
Cl 0.557 0.426 0.266
Cl 0.625 0.425 0.780
Cl 0.217 0.604 0.617
Cl 0.797 0.484 0.569
Cl 0.884 0.879 0.006
Cl 0.310 0.992 0.053
Cl 0.182 0.284 0.199
Cl 0.098 0.887 0.266
Cl 0.043 0.552 0.337
Cl 0.057 0.546 0.826
Cl 0.331 0.278 0.484
Cl 0.874 0.213 0.414
Cl 0.654 0.120 0.619
Nb has 6 Cl at 2.24–2.57 Å; Ag has 3 to 6 Cl at 2.47–3.05 Å (uncounted ones from 3.01).
Volume 25.60 Å³/atom. Energy +5.0 meV/atom.
By those neighbours, the Nb polyhedra share edges with one another and form isolated groups; the Ag polyhedra share corners with one another and form chains. All the bonds between cations and anions together form sheets.

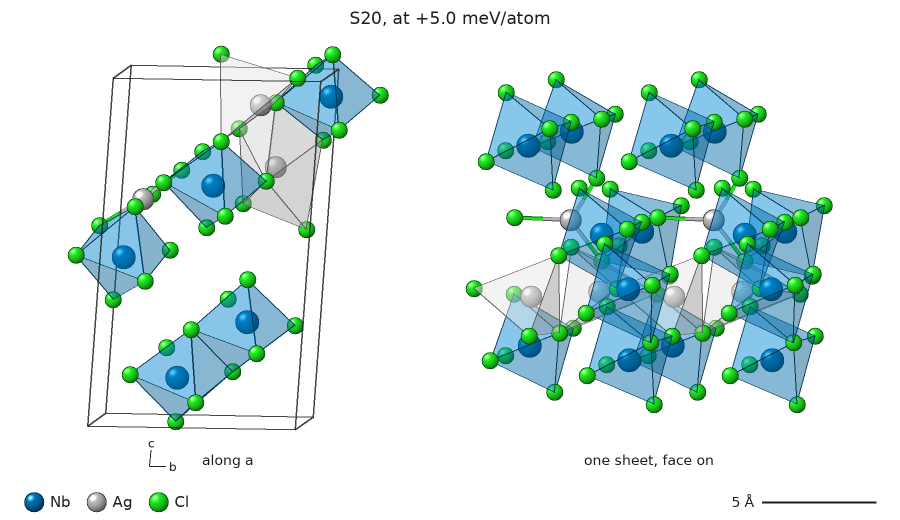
S20, at +5.0 meV/atom, seen along a (left) and as one sheet, face on (right), with its conventional cell outlined. Polyhedra are drawn round Nb and Ag where four to nine neighbours enclose it.

S21, with 36 atoms in the cell that was calculated:
P1; a 6.244, b 11.517, c 13.150, α 93.4, β 92.7, γ 90.1
Nb 0.048 0.873 0.591
Nb 0.166 0.124 0.406
Nb 0.307 0.453 0.774
Nb 0.849 0.560 0.235
Nb 0.612 0.988 0.015
Ag 0.825 0.348 0.973
Ag 0.312 0.600 0.054
Ag 0.103 0.111 0.838
Cl 0.455 0.143 0.102
Cl 0.797 0.860 0.908
Cl 0.880 0.969 0.437
Cl 0.497 0.077 0.856
Cl 0.313 0.873 0.012
Cl 0.595 0.574 0.781
Cl 0.062 0.421 0.126
Cl 0.988 0.327 0.791
Cl 0.661 0.698 0.322
Cl 0.926 0.124 0.009
Cl 0.775 0.920 0.158
Cl 0.329 0.026 0.564
Cl 0.135 0.521 0.634
Cl 0.024 0.486 0.373
Cl 0.758 0.757 0.592
Cl 0.987 0.236 0.525
Cl 0.716 0.624 0.070
Cl 0.424 0.374 0.936
Cl 0.225 0.756 0.478
Cl 0.965 0.183 0.274
Cl 0.872 0.025 0.682
Cl 0.324 0.973 0.316
Cl 0.454 0.241 0.411
Cl 0.244 0.824 0.729
Cl 0.112 0.593 0.879
Cl 0.584 0.421 0.223
Cl 0.466 0.301 0.689
Cl 0.136 0.693 0.216
Nb has 6 Cl at 2.24–2.59 Å; Ag has 4 Cl at 2.49–2.82 Å.
Volume 26.19 Å³/atom. Energy +5.0 meV/atom.

S22, with 36 atoms in the cell that was calculated:
P1; a 6.272, b 9.593, c 15.867, α 82.8, β 80.9, γ 79.1
Nb 0.919 0.503 0.696
Nb 0.195 0.978 0.928
Nb 0.489 0.364 0.123
Nb 0.615 0.076 0.470
Nb 0.333 0.668 0.281
Ag 0.326 0.778 0.704
Ag 0.036 0.103 0.627
Ag 0.786 0.693 0.920
Cl 0.154 0.283 0.708
Cl 0.377 0.732 0.915
Cl 0.974 0.195 0.924
Cl 0.486 0.054 0.842
Cl 0.740 0.744 0.703
Cl 0.045 0.940 0.796
Cl 0.260 0.610 0.136
Cl 0.453 0.665 0.407
Cl 0.720 0.154 0.137
Cl 0.319 0.937 0.542
Cl 0.842 0.858 0.484
Cl 0.522 0.038 0.343
Cl 0.383 0.363 0.994
Cl 0.632 0.751 0.202
Cl 0.779 0.485 0.064
Cl 0.570 0.420 0.265
Cl 0.631 0.418 0.780
Cl 0.230 0.595 0.617
Cl 0.808 0.477 0.570
Cl 0.894 0.871 0.005
Cl 0.321 0.987 0.053
Cl 0.192 0.278 0.199
Cl 0.108 0.880 0.267
Cl 0.054 0.544 0.336
Cl 0.066 0.538 0.825
Cl 0.347 0.280 0.482
Cl 0.891 0.198 0.417
Cl 0.644 0.104 0.620
Nb has 6 Cl at 2.24–2.58 Å; Ag has 4 Cl at 2.48–2.94 Å.
Volume 25.59 Å³/atom. Energy +5.1 meV/atom.

S23, with 36 atoms in the cell that was calculated:
P1; a 6.243, b 11.528, c 13.160, α 93.1, β 92.1, γ 94.2
Nb 0.419 0.869 0.588
Nb 0.570 0.121 0.404
Nb 0.652 0.454 0.775
Nb 0.170 0.559 0.231
Nb 0.997 0.989 0.013
Ag 0.148 0.331 0.963
Ag 0.648 0.602 0.054
Ag 0.497 0.113 0.831
Cl 0.859 0.145 0.101
Cl 0.162 0.862 0.903
Cl 0.267 0.964 0.434
Cl 0.888 0.082 0.855
Cl 0.680 0.876 0.010
Cl 0.943 0.584 0.787
Cl 0.878 0.426 0.219
Cl 0.330 0.316 0.786
Cl 0.482 0.690 0.216
Cl 0.324 0.126 0.005
Cl 0.149 0.921 0.155
Cl 0.717 0.025 0.563
Cl 0.492 0.519 0.633
Cl 0.324 0.481 0.370
Cl 0.587 0.753 0.476
Cl 0.393 0.231 0.520
Cl 0.056 0.628 0.068
Cl 0.755 0.375 0.937
Cl 0.116 0.750 0.588
Cl 0.388 0.182 0.269
Cl 0.256 0.019 0.679
Cl 0.714 0.972 0.314
Cl 0.873 0.240 0.413
Cl 0.606 0.821 0.727
Cl 0.454 0.586 0.878
Cl 0.362 0.421 0.122
Cl 0.816 0.309 0.691
Cl 0.007 0.700 0.319
Nb has 6 Cl at 2.24–2.59 Å; Ag has 4 Cl at 2.50–2.86 Å.
Volume 26.18 Å³/atom. Energy +5.2 meV/atom.

S24, with 36 atoms in the cell that was calculated:
P1; a 6.281, b 9.669, c 15.665, α 83.6, β 82.8, γ 78.2
Nb 0.097 0.364 0.189
Nb 0.945 0.660 0.841
Nb 0.669 0.225 0.622
Nb 0.393 0.760 0.375
Nb 0.237 0.064 0.027
Ag 0.229 0.142 0.477
Ag 0.840 0.833 0.538
Ag 0.498 0.630 0.679
Cl 0.651 0.893 0.325
Cl 0.749 0.272 0.752
Cl 0.001 0.314 0.046
Cl 0.664 0.544 0.888
Cl 0.302 0.731 0.245
Cl 0.409 0.096 0.678
Cl 0.030 0.690 0.973
Cl 0.332 0.118 0.172
Cl 0.230 0.787 0.774
Cl 0.823 0.249 0.250
Cl 0.116 0.978 0.383
Cl 0.410 0.432 0.600
Cl 0.389 0.446 0.111
Cl 0.197 0.450 0.825
Cl 0.444 0.814 0.526
Cl 0.949 0.013 0.623
Cl 0.946 0.985 0.108
Cl 0.101 0.070 0.900
Cl 0.509 0.184 0.970
Cl 0.461 0.851 0.037
Cl 0.106 0.649 0.449
Cl 0.620 0.170 0.477
Cl 0.235 0.361 0.317
Cl 0.895 0.633 0.685
Cl 0.633 0.552 0.394
Cl 0.946 0.344 0.547
Cl 0.711 0.876 0.824
Cl 0.873 0.579 0.180
Nb has 6 Cl at 2.25–2.58 Å; Ag has 4 Cl at 2.49–3.02 Å (uncounted ones from 3.10).
Volume 25.56 Å³/atom. Energy +5.2 meV/atom.

S25, with 36 atoms in the cell that was calculated:
P1; a 6.249, b 9.144, c 15.885, α 95.2, β 90.2, γ 91.3
Nb 0.057 0.504 0.702
Nb 0.572 0.012 0.932
Nb 0.067 0.621 0.124
Nb 0.564 0.899 0.479
Nb 0.076 0.302 0.277
Ag 0.543 0.407 0.485
Ag 0.557 0.143 0.680
Ag 0.076 0.248 0.881
Cl 0.188 0.514 0.566
Cl 0.465 0.266 0.926
Cl 0.708 0.783 0.926
Cl 0.284 0.938 0.846
Cl 0.875 0.465 0.830
Cl 0.772 0.053 0.801
Cl 0.241 0.086 0.264
Cl 0.929 0.559 0.269
Cl 0.903 0.837 0.140
Cl 0.415 0.876 0.616
Cl 0.393 0.135 0.483
Cl 0.712 0.934 0.349
Cl 0.223 0.621 0.997
Cl 0.936 0.298 0.408
Cl 0.770 0.219 0.209
Cl 0.386 0.432 0.331
Cl 0.364 0.580 0.769
Cl 0.727 0.387 0.634
Cl 0.169 0.249 0.699
Cl 0.401 0.000 0.057
Cl 0.885 0.115 0.002
Cl 0.370 0.704 0.197
Cl 0.768 0.492 0.072
Cl 0.221 0.362 0.136
Cl 0.904 0.725 0.701
Cl 0.731 0.670 0.481
Cl 0.255 0.793 0.420
Cl 0.862 0.016 0.549
Nb has 6 Cl at 2.24–2.60 Å; Ag has 5 or 6 Cl at 2.53–3.00 Å.
Volume 25.10 Å³/atom. Energy +5.3 meV/atom.

S26, with 36 atoms in the cell that was calculated:
P1; a 6.296, b 11.097, c 13.544, α 89.9, β 89.8, γ 74.5
Nb 0.858 0.586 0.225
Nb 0.279 0.737 0.631
Nb 0.464 0.423 0.784
Nb 0.155 0.994 0.984
Nb 0.578 0.147 0.448
Ag 0.936 0.408 0.004
Ag 0.058 0.187 0.236
Ag 0.658 0.980 0.202
Cl 0.653 0.211 0.278
Cl 0.026 0.918 0.662
Cl 0.472 0.079 0.595
Cl 0.833 0.954 0.411
Cl 0.883 0.921 0.917
Cl 0.392 0.101 0.069
Cl 0.421 0.772 0.485
Cl 0.035 0.639 0.566
Cl 0.116 0.662 0.303
Cl 0.574 0.770 0.243
Cl 0.314 0.054 0.364
Cl 0.315 0.335 0.451
Cl 0.354 0.386 0.940
Cl 0.722 0.242 0.759
Cl 0.421 0.811 0.980
Cl 0.067 0.940 0.151
Cl 0.869 0.190 0.016
Cl 0.255 0.074 0.841
Cl 0.852 0.224 0.511
Cl 0.144 0.391 0.190
Cl 0.721 0.522 0.851
Cl 0.188 0.365 0.706
Cl 0.553 0.787 0.721
Cl 0.198 0.640 0.795
Cl 0.605 0.500 0.137
Cl 0.765 0.499 0.367
Cl 0.964 0.652 0.070
Cl 0.552 0.512 0.626
Nb has 6 Cl at 2.24–2.63 Å; Ag has 4 or 6 Cl at 2.54–3.03 Å (uncounted ones from 3.06).
Volume 25.32 Å³/atom. Energy +5.3 meV/atom.

The lowest state's formation energy from the elements is -1.142 eV per atom. It lies at +9.8 meV/atom against the lowest mixture of the competing phases that were tried. At 0 K in this potential, Nb5Ag3Cl28 is unstable against decomposition into AgCl and NbCl5. In this potential, at 100, 200, 300 and 450 K Nb5Ag3Cl28 is unstable, and would split into AgCl and NbCl5; at 600, 750 and 900 K it is unstable, and would split into AgCl and NbCl5 gas.
